# Inelastic neutron scattering: In2Ni3Si3, polymorph S1

The nominal charges in In2Ni3Si3 are In +3, Ni +2 and Si -4.

The phonons here are calculated in the learned interatomic potential that was used for the structure search.

A neutron that creates a phonon loses that phonon's energy, so the scattering at each momentum transfer Q maps the spectrum. For one mode of angular frequency ω and eigenvector e, the strength is |Σ b·exp(−Q·U·Q/2)·(Q·e)/√m|²·(n + 1)·ħ/(2ω). Σ runs over the primitive cell's N atoms, b is the natural element's coherent scattering length in pymatgen's table, U the atom's mean square displacement, m its mass and n the mode's occupation. The dynamical matrix is taken at Q with the atoms' positions in its phases, so e already holds the phase factor through which the atoms interfere. S(Q, E) is the sum of the strengths in an energy bin, averaged over the directions of Q, and divided by N and by the bin's width. Modes under 0.1 THz are left out.

## Polymorph S1

The phonons are the learned potential's, from a supercell of 2944 atoms. In each of 40 shells of Q, 0.25 1/Å thick, 100 vectors were drawn at random. The table gives S(Q, E) in thousandths of fm² per meV and atom, averaged over ranges of Q in 1/Å. Empty rows are skipped. Below the optical modes the scattering comes from few of the vectors, and is the least sure. Warming fills the low modes, but its thermal factor also weakens every one-phonon line, so the warm spectrum can lie under the cold one at high energies.

| Energy (meV) | 20 K, Q 0 to 2 | 20 K, Q 2 to 4 | 20 K, Q 4 to 6 | 20 K, Q 6 to 8 | 20 K, Q 8 to 10 | 300 K, Q 2 to 10 |
| --- | --- | --- | --- | --- | --- | --- |
| 0.0 to 1.4 | 1.0 | 5.4 | 13.3 | 18.1 | 321.9 | 715.6 |
| 1.4 to 2.8 | 0.4 | 7.3 | 20.1 | 34.5 | 67.9 | 130.6 |
| 2.8 to 4.3 | 0.8 | 15.7 | 35.8 | 57.7 | 79.7 | 154.4 |
| 4.3 to 5.7 | 0.9 | 16.9 | 39.5 | 69.6 | 108.3 | 168.1 |
| 5.7 to 7.1 | 1.1 | 19.3 | 41.6 | 76.2 | 117.5 | 169.1 |
| 7.1 to 8.5 | 2.3 | 41.6 | 102.2 | 171.1 | 282.0 | 364.6 |
| 8.5 to 10.0 | 2.2 | 35.8 | 87.3 | 159.4 | 245.1 | 292.5 |
| 10.0 to 11.4 | 2.5 | 44.1 | 105.5 | 187.9 | 316.2 | 329.6 |
| 11.4 to 12.8 | 2.0 | 35.1 | 73.4 | 132.5 | 225.9 | 216.5 |
| 12.8 to 14.2 | 2.3 | 44.4 | 98.5 | 174.1 | 271.8 | 259.9 |
| 14.2 to 15.6 | 3.1 | 48.0 | 112.3 | 212.4 | 319.9 | 284.0 |
| 15.6 to 17.1 | 3.2 | 58.2 | 129.4 | 232.5 | 395.1 | 324.0 |
| 17.1 to 18.5 | 2.4 | 30.1 | 77.5 | 142.8 | 224.5 | 175.2 |
| 18.5 to 19.9 | 2.5 | 29.0 | 73.6 | 133.8 | 203.7 | 155.7 |
| 19.9 to 21.3 | 2.3 | 27.1 | 57.5 | 103.2 | 173.2 | 122.8 |
| 21.3 to 22.7 | 1.9 | 21.9 | 54.7 | 95.2 | 133.1 | 101.1 |
| 22.7 to 24.2 | 2.2 | 22.9 | 47.1 | 106.3 | 167.9 | 108.1 |
| 24.2 to 25.6 | 2.5 | 21.6 | 53.6 | 95.1 | 171.0 | 104.3 |
| 25.6 to 27.0 | 2.4 | 19.3 | 45.2 | 88.3 | 139.9 | 86.5 |
| 27.0 to 28.4 | 2.1 | 16.6 | 45.3 | 81.7 | 129.0 | 78.5 |
| 28.4 to 29.9 | 2.9 | 19.5 | 50.1 | 94.9 | 165.2 | 92.5 |
| 29.9 to 31.3 | 2.5 | 15.6 | 39.2 | 78.0 | 128.2 | 71.8 |
| 31.3 to 32.7 | 2.0 | 11.9 | 35.4 | 57.5 | 93.6 | 53.8 |
| 32.7 to 34.1 | 1.3 | 8.7 | 23.4 | 44.7 | 61.6 | 37.2 |
| 34.1 to 35.5 | 2.2 | 11.3 | 34.6 | 63.1 | 94.9 | 53.9 |
| 35.5 to 37.0 | 0.8 | 4.8 | 12.9 | 24.0 | 40.1 | 21.5 |
| 37.0 to 38.4 | 1.3 | 5.3 | 15.1 | 33.3 | 46.1 | 25.6 |
| 38.4 to 39.8 | 1.7 | 6.4 | 18.8 | 40.2 | 57.5 | 31.0 |
| 39.8 to 41.2 | 1.8 | 6.4 | 21.2 | 35.3 | 55.1 | 29.7 |
| 41.2 to 42.7 | 2.8 | 7.0 | 25.3 | 48.3 | 63.7 | 35.4 |
| 42.7 to 44.1 | 0.8 | 2.5 | 8.3 | 16.4 | 19.7 | 11.7 |
| 44.1 to 45.5 | 0.9 | 3.5 | 8.9 | 19.7 | 25.7 | 13.9 |
| 45.5 to 46.9 | 3.9 | 8.8 | 34.9 | 67.1 | 84.8 | 47.0 |
| 46.9 to 48.3 | 1.7 | 2.9 | 14.1 | 23.7 | 31.4 | 17.4 |
| 48.3 to 49.8 | 0.8 | 1.5 | 5.4 | 9.4 | 12.9 | 6.9 |
| 49.8 to 51.2 | 1.2 | 2.6 | 10.0 | 17.5 | 24.4 | 12.7 |
| 51.2 to 52.6 | 0.8 | 1.7 | 6.8 | 14.2 | 17.9 | 9.6 |
| 52.6 to 54.0 | 0.5 | 0.4 | 4.0 | 6.2 | 8.6 | 4.5 |
| 54.0 to 55.4 | 0.3 | 0.2 | 1.6 | 2.3 | 3.2 | 1.7 |

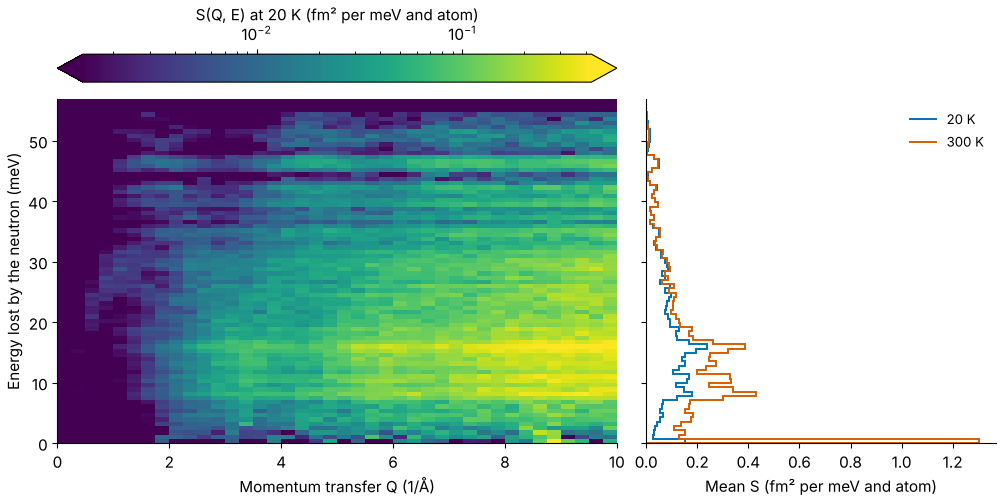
The coherent one-phonon scattering by a powder of S1 at 20 K (left, on a logarithmic scale), and its mean over Q from 2 to 10 1/Å at two temperatures (right). The speckle comes from sampling 100 vectors in each shell of Q.

These are the peaks of the mean spectrum at 20 K. A peak is a bin, 0.71 meV wide, that stands over three combined standard errors above the dip between it and any higher one. The search starts after the first bin that lies wholly above 0.1 THz, and at most the ten highest are listed.

| Energy (meV) | THz | S (fm² per meV and atom) | Standard error of S over ten batches of directions |
| --- | --- | --- | --- |
| 4.6 | 1.12 | 0.0645 | ±0.0026 |
| 8.2 | 1.98 | 0.1781 | ±0.0053 |
| 11.0 | 2.66 | 0.1656 | ±0.0045 |
| 16.0 | 3.87 | 0.2394 | ±0.0038 |
| 24.5 | 5.93 | 0.0956 | ±0.0048 |
| 25.9 | 6.27 | 0.0922 | ±0.0025 |
| 27.4 | 6.62 | 0.0727 | ±0.0021 |
| 28.8 | 6.96 | 0.0842 | ±0.0034 |
| 35.2 | 8.51 | 0.0515 | ±0.0013 |
| 46.6 | 11.26 | 0.0496 | ±0.0022 |

## Limits

As a test, six supercells were drawn from the harmonic phonons' own distribution of displacements, with zero-point motion. This is the rms force that the harmonic constants miss in them, as a share of the whole, at the first of 100, 300 and 600 K where it passes 40%. The test's supercell is smaller than the phonons', and has harmonic constants of its own. A large share need not shift an element's mean frequency much.

| T (K) | All atoms of S1 | Si | Ni | In |
| --- | --- | --- | --- | --- |
| 600 | 39% | 37% | 38% | 47% |

The bars cover the sampling alone. Incoherent scattering, absorption, scattering by several phonons and the modes' widths are left out, as is which Q and E an instrument can reach. With the force constants interpolated between the supercell's own wave vectors, S1 has imaginary modes down to 0.34i THz, which are left out of any sum that meets them. At q = (−3/8, −7/16, −1/4) in the conventional cell's reciprocal axes, interpolation gives 0.34i THz, and a supercell that holds that wave vector gives 0.34i THz. So the structure may distort when cold, and values that hang on the lowest modes are unsure. For In in S1 47% of the rms force isn't harmonic at 600 K, so that element's motion is rough from there. No separate long-range electric term is added to the phonons, so the splitting of longitudinal from transverse optical modes is missing at Γ and rough near it. Neutrons are strongly absorbed by natural In, and that absorption is left out.
